# Charges and bonding: Ta4Se3O19, polymorph S1

The nominal charges in Ta4Se3O19 are Ta +5, Se +6 and O -2.

It is one ordered structure, in space group P1.

Bader's analysis divides space at the surfaces across which the electron density has no gradient, so that each nucleus has a basin. The basins were found in the density of all electrons, rebuilt from the projector-augmented waves, with the weights of Yu and Trinkle in critic2. The smooth valence density was then added up in them, since a grid can't resolve the cusps at the nuclei.

The cell has 26 atoms, and these vectors in Å, which fix the axes x, y and z and all fractional coordinates: a₁ = (7.0923, 0.0090, -0.0065); a₂ = (3.1595, 6.3775, -0.0123); a₃ = (0.1628, 2.3744, 7.8694). The density is that of r²SCAN+rVV10 in VASP at 600 eV, on a 4×4×3 mesh of k-points, and is tabulated on a grid of 108×108×120 points. No Hubbard U is added. The spins are parallel, as in the relaxation, which need not be the lowest order.

```
       N       E                     dE             d eps       ncg     rms          rms(c)
DAV:   1     0.243488687252E+04    0.24349E+04   -0.10801E+05 12168   0.180E+03
DAV:   2    -0.176240374615E+03   -0.26111E+04   -0.24467E+04 19715   0.923E+02
DAV:   3    -0.494036361633E+03   -0.31780E+03   -0.31344E+03 17696   0.291E+02
DAV:   4    -0.510413235077E+03   -0.16377E+02   -0.16274E+02 18800   0.704E+01
DAV:   5    -0.510930094176E+03   -0.51686E+00   -0.51463E+00 19224   0.124E+01
DAV:   6    -0.510952203968E+03   -0.22110E-01   -0.22033E-01 18496   0.264E+00    0.609E+01
DAV:   7    -0.415394574878E+03    0.95558E+02   -0.23659E+01 16776   0.227E+01    0.510E+01
DAV:   8    -0.406016087870E+03    0.93785E+01   -0.92838E+01 18088   0.468E+01    0.405E+01
DAV:   9    -0.417658560312E+03   -0.11642E+02   -0.84491E+01 17776   0.528E+01    0.229E+01
DAV:  10    -0.405062634093E+03    0.12596E+02   -0.36254E+01 18088   0.345E+01    0.925E+00
DAV:  11    -0.405565964516E+03   -0.50333E+00   -0.36406E+00 17336   0.910E+00    0.516E+00
DAV:  12    -0.405609614994E+03   -0.43650E-01   -0.46834E-01 20688   0.390E+00    0.514E+00
DAV:  13    -0.405639673556E+03   -0.30059E-01   -0.57590E-02 18648   0.127E+00    0.523E+00
DAV:  14    -0.405625412203E+03    0.14261E-01   -0.13510E-02 18512   0.958E-01    0.361E+00
DAV:  15    -0.405596705962E+03    0.28706E-01   -0.45749E-02 17696   0.119E+00    0.149E+00
DAV:  16    -0.405593276476E+03    0.34295E-02   -0.64205E-03 18536   0.506E-01    0.166E+00
DAV:  17    -0.405589465266E+03    0.38112E-02   -0.81468E-03 17528   0.514E-01    0.917E-01
DAV:  18    -0.405589349722E+03    0.11554E-03   -0.85003E-04 18664   0.155E-01    0.331E-01
DAV:  19    -0.405589108244E+03    0.24148E-03   -0.66335E-04 17256   0.144E-01    0.874E-02
DAV:  20    -0.405589084539E+03    0.23705E-04   -0.10073E-04 16696   0.589E-02    0.129E-01
DAV:  21    -0.405589080423E+03    0.41160E-05   -0.30124E-05 11848   0.356E-02
   1 F= -.40558908E+03 E0= -.40558908E+03  d E =-.336444E-16  mag=     2.0000
```

This is critic2's table, with the atoms in order of atomic number. Volumes are in bohr³, each of 0.14818 Å³. The last column has the valence electrons in each basin, and the columns cp, ncp and mult, which label the sites, aren't used. Nor are Pop and Lap, the sums of the whole density and its Laplacian, which the cusps spoil.

```
* Integrated atomic properties
# Integrable properties 1 to 4
# Id   cp   ncp   Name  Z   mult     Volume            Pop             Lap          electrons
  1    1    1      O    8   --   1.15673796E+02  9.08433479E+00 -4.54114408E+00  7.08764573E+00
  2    2    2      O    8   --   9.78854977E+01  9.26979371E+00  9.57131821E-01  7.16227621E+00
  3    3    3      O    8   --   8.79987925E+01  9.13156175E+00  2.93357558E+00  7.12135078E+00
  4    4    4      O    8   --   9.79220111E+01  9.11538897E+00 -2.01913923E+00  7.13531996E+00
  5    5    5      O    8   --   9.46621916E+01  9.20595824E+00 -2.36625916E+00  7.17445064E+00
  6    6    6      O    8   --   1.01665457E+02  9.09604803E+00 -1.00011650E+00  7.11617124E+00
  7    7    7      O    8   --   9.71430071E+01  9.09607858E+00  5.58215461E+00  7.10668724E+00
  8    8    8      O    8   --   9.44407580E+01  9.11689221E+00  1.41205314E+00  7.12449852E+00
  9    9    9      O    8   --   1.01659222E+02  9.13154449E+00 -1.34910498E+00  7.13349539E+00
  10   10   10     O    8   --   9.68266800E+01  9.11800792E+00 -1.42511984E+00  7.14127359E+00
  11   11   11     O    8   --   9.34059449E+01  9.11666804E+00 -1.48521153E-01  7.09549466E+00
  12   12   12     O    8   --   8.45923098E+01  7.99064962E+00 -6.63516573E-01  5.97801544E+00
  13   13   13     O    8   --   9.78781212E+01  9.11023724E+00 -2.32048861E-01  7.11989985E+00
  14   14   14     O    8   --   9.86860147E+01  9.08269142E+00 -2.10654202E+00  7.06706072E+00
  15   15   15     O    8   --   1.01616026E+02  9.12379840E+00  1.93092820E+00  7.13292442E+00
  16   16   16     O    8   --   9.04766742E+01  8.03476657E+00  4.68839775E-01  6.06130615E+00
  17   17   17     O    8   --   1.05376869E+02  9.14983957E+00 -4.12442890E-01  7.13450657E+00
  18   18   18     O    8   --   1.16042745E+02  9.23033378E+00 -2.31525244E+00  7.15390156E+00
  19   19   19     O    8   --   9.98563760E+01  9.16555041E+00 -6.65321217E-02  7.14533602E+00
  20   20   20     Se   34  --   1.02172401E+02  3.08736667E+01  2.61075089E-01  3.90159487E+00
  21   21   21     Se   34  --   1.16464271E+02  3.55984006E+01 -1.16855603E+00  3.86736576E+00
  22   22   22     Se   34  --   5.27794284E+01  2.94957254E+01 -2.24153041E+00  3.05613974E+00
  23   23   23     Ta   73  --   6.51447973E+01  6.74278017E+01  2.89500757E+00  1.00067556E+01
  24   24   24     Ta   73  --   6.43007608E+01  7.52834819E+01  3.76549268E+00  9.99283166E+00
  25   25   25     Ta   73  --   6.30586818E+01  6.81334848E+01  1.50520530E+00  9.98071890E+00
  26   26   26     Ta   73  --   6.38931692E+01  6.70770589E+01  3.44362554E-01  1.00029785E+01
------------------------------------------------------------------------------------------------
  Sum                            2.40162200E+03  5.45259764E+02 -3.66257025E-12  1.84000000E+02
```

critic2 took 4.2 s, reading the grids included, with 16 threads (AMD EPYC).

The basins hold 184.000 of the cell's 184 valence electrons, and fill 355.88 of its 355.88 Å³. An atom's charge is the valence count that the calculation gives it, less the electrons N in its basin. Its radius is that of a sphere of the basin's volume.

The moments are sums of VASP's spin density in soft-edged spheres round the atoms, as large as can be without overlapping (radii O 0.55 Å). They miss the spin between the spheres, so they can lie below VASP's projected moments.

| Site | Atoms | Fractional position | Valence | N | Charge (e) | Volume (Å³) | Radius (Å) | Moment in a sphere (μB) |
| --- | --- | --- | --- | --- | --- | --- | --- | --- |
| Ta1 | 1 | 0.701 0.435 0.139 | 13 | 10.007 | +2.993 | 9.65 | 1.32 | 0.00 |
| Ta2 | 1 | 0.131 0.899 0.091 | 13 | 9.993 | +3.007 | 9.53 | 1.32 | 0.00 |
| Ta3 | 1 | 0.921 0.622 0.432 | 13 | 9.981 | +3.019 | 9.34 | 1.31 | 0.00 |
| Ta4 | 1 | 0.777 0.839 0.806 | 13 | 10.003 | +2.997 | 9.47 | 1.31 | 0.00 |
| Se1 | 1 | 0.602 0.362 0.545 | 6 | 3.902 | +2.098 | 15.14 | 1.53 | 0.00 |
| Se2 | 1 | 0.222 0.066 0.665 | 6 | 3.867 | +2.133 | 17.26 | 1.60 | 0.00 |
| Se3 | 1 | 0.497 0.072 0.154 | 6 | 3.056 | +2.944 | 7.82 | 1.23 | 0.00 |
| O1 | 1 | 0.265 0.077 0.185 | 6 | 7.088 | -1.088 | 17.14 | 1.60 | 0.00 |
| O2 | 1 | 0.880 0.156 0.100 | 6 | 7.162 | -1.162 | 14.51 | 1.51 | 0.00 |
| O3 | 1 | 0.590 0.988 0.991 | 6 | 7.121 | -1.121 | 13.04 | 1.46 | 0.00 |
| O4 | 1 | 0.488 0.979 0.672 | 6 | 7.135 | -1.135 | 14.51 | 1.51 | 0.00 |
| O5 | 1 | 0.428 0.682 0.125 | 6 | 7.175 | -1.175 | 14.03 | 1.50 | 0.00 |
| O6 | 1 | 0.153 0.336 0.553 | 6 | 7.116 | -1.116 | 15.07 | 1.53 | +0.01 |
| O7 | 1 | 0.176 0.086 0.862 | 6 | 7.107 | -1.107 | 14.40 | 1.51 | 0.00 |
| O8 | 1 | 0.759 0.146 0.713 | 6 | 7.125 | -1.125 | 13.99 | 1.49 | 0.00 |
| O9 | 1 | 0.911 0.743 0.626 | 6 | 7.133 | -1.133 | 15.06 | 1.53 | +0.01 |
| O10 | 1 | 0.013 0.792 0.955 | 6 | 7.141 | -1.141 | 14.35 | 1.51 | 0.00 |
| O11 | 1 | 0.654 0.915 0.333 | 6 | 7.096 | -1.096 | 13.84 | 1.49 | 0.00 |
| O12 | 1 | 0.287 0.460 0.810 | 6 | 5.978 | +0.022 | 12.54 | 1.44 | +0.60 |
| O13 | 1 | 0.719 0.259 0.386 | 6 | 7.120 | -1.120 | 14.50 | 1.51 | 0.00 |
| O14 | 1 | 0.459 0.324 0.126 | 6 | 7.067 | -1.067 | 14.62 | 1.52 | 0.00 |
| O15 | 1 | 0.708 0.531 0.556 | 6 | 7.133 | -1.133 | 15.06 | 1.53 | 0.00 |
| O16 | 1 | 0.371 0.578 0.786 | 6 | 6.061 | -0.061 | 13.41 | 1.47 | +0.54 |
| O17 | 1 | 0.751 0.586 0.923 | 6 | 7.135 | -1.135 | 15.62 | 1.55 | 0.00 |
| O18 | 1 | 0.093 0.738 0.309 | 6 | 7.154 | -1.154 | 17.20 | 1.60 | 0.00 |
| O19 | 1 | 0.865 0.527 0.249 | 6 | 7.145 | -1.145 | 14.80 | 1.52 | 0.00 |

For an error bar the charges were found again in r²SCAN with lighter settings: 500 eV, a 2×2×2 mesh, a grid of 90×90×100 points and no rVV10.

```
* Integrated atomic properties
# Integrable properties 1 to 4
# Id   cp   ncp   Name  Z   mult     Volume            Pop             Lap          electrons
  1    1    1      O    8   --   1.15709743E+02  9.05864232E+00  8.38281709E+00  7.08647046E+00
  2    2    2      O    8   --   9.78175200E+01  9.37024446E+00 -2.77402759E+00  7.16164416E+00
  3    3    3      O    8   --   8.79673132E+01  9.38123508E+00 -1.57444274E+00  7.11959415E+00
  4    4    4      O    8   --   9.79214613E+01  9.30570848E+00 -1.12706141E+00  7.13457312E+00
  5    5    5      O    8   --   9.45988396E+01  9.12037591E+00 -7.02427647E+00  7.17396460E+00
  6    6    6      O    8   --   1.01661007E+02  9.10008888E+00  6.29963497E-01  7.11555158E+00
  7    7    7      O    8   --   9.69608773E+01  9.14283102E+00  2.94907496E-01  7.10488175E+00
  8    8    8      O    8   --   9.44443499E+01  9.10158514E+00  1.29983521E+00  7.12385241E+00
  9    9    9      O    8   --   1.01596766E+02  9.13598024E+00  4.53762348E+00  7.13187016E+00
  10   10   10     O    8   --   9.67488897E+01  9.09339714E+00  3.23507289E+00  7.13954268E+00
  11   11   11     O    8   --   9.33426202E+01  9.07555373E+00  1.45617379E-01  7.09368192E+00
  12   12   12     O    8   --   8.47227843E+01  8.03881521E+00  1.44024761E+00  5.97828591E+00
  13   13   13     O    8   --   9.78341648E+01  9.09917187E+00  3.51626839E-01  7.11878653E+00
  14   14   14     O    8   --   9.86896743E+01  9.02982545E+00 -2.50789040E+00  7.06626034E+00
  15   15   15     O    8   --   1.01584332E+02  9.08537032E+00 -2.70180447E+00  7.13208535E+00
  16   16   16     O    8   --   9.04818156E+01  8.00711014E+00 -6.02584447E-01  6.06032775E+00
  17   17   17     O    8   --   1.05242621E+02  9.10440818E+00  2.28668580E-01  7.13205123E+00
  18   18   18     O    8   --   1.15984413E+02  9.13837917E+00 -3.28651347E+00  7.15171074E+00
  19   19   19     O    8   --   9.97598738E+01  9.18702914E+00  9.64042466E+00  7.14331714E+00
  20   20   20     Se   34  --   1.02130531E+02  3.02822887E+01  2.09505401E+00  3.90446360E+00
  21   21   21     Se   34  --   1.16392941E+02  3.05334124E+01  1.27083075E+00  3.86930382E+00
  22   22   22     Se   34  --   5.28925187E+01  2.94099973E+01 -5.02888480E+00  3.06355059E+00
  23   23   23     Ta   73  --   6.52790112E+01  7.93598589E+01  3.96707930E+00  1.00087755E+01
  24   24   24     Ta   73  --   6.45035805E+01  7.73918661E+01 -6.36325017E+00  9.99515988E+00
  25   25   25     Ta   73  --   6.32569105E+01  7.57149738E+01 -4.36399500E+00  9.98377584E+00
  26   26   26     Ta   73  --   6.40974441E+01  6.44696862E+01 -1.65037829E-01  1.00065193E+01
------------------------------------------------------------------------------------------------
  Sum                            2.40162200E+03  5.58737835E+02 -7.51862461E-12  1.84000000E+02
```

critic2 took 3.2 s, reading the grids included, with 16 threads (AMD EPYC).

Then they were found with those settings in the hybrid HSE06.

```
       N       E                     dE             d eps       ncg     rms          rms(c)
DAV:   1    -0.257389259721E+03   -0.25739E+03   -0.52279E+00  3676   0.117E+01    0.148E+02
DAV:   2    -0.257477901537E+03   -0.88642E-01   -0.82696E-01  5928   0.443E+00    0.221E+02
DAV:   3    -0.257462086424E+03    0.15815E-01   -0.39269E-02  5208   0.100E+00    0.184E+02
DAV:   4    -0.257457181025E+03    0.49054E-02   -0.17935E-02  4292   0.497E-01    0.147E+02
DAV:   5    -0.257457625730E+03   -0.44470E-03   -0.70085E-03  4244   0.341E-01    0.117E+02
DAV:   6    -0.257458563288E+03   -0.93756E-03   -0.22588E-03  2916   0.244E-01    0.925E+01
DAV:   7    -0.257459463615E+03   -0.90033E-03   -0.15601E-03  2596   0.202E-01    0.727E+01
DAV:   8    -0.257460210942E+03   -0.74733E-03   -0.10275E-03  2364   0.178E-01    0.586E+01
DAV:   9    -0.257460757199E+03   -0.54626E-03   -0.54644E-04  1972   0.148E-01    0.463E+01
DAV:  10    -0.257461127113E+03   -0.36991E-03   -0.45235E-04  1948   0.168E-01    0.366E+01
DAV:  11    -0.257461390460E+03   -0.26335E-03   -0.47029E-04  1932   0.140E-01    0.298E+01
DAV:  12    -0.257461576919E+03   -0.18646E-03   -0.28315E-04  1872   0.139E-01    0.238E+01
DAV:  13    -0.257461703202E+03   -0.12628E-03   -0.22304E-04  1844   0.118E-01    0.192E+01
DAV:  14    -0.257461794214E+03   -0.91012E-04   -0.19297E-04  1832   0.118E-01
   1 F= -.25746179E+03 E0= -.25746179E+03  d E =-.248537E-24  mag=     2.0000
```

```
* Integrated atomic properties
# Integrable properties 1 to 4
# Id   cp   ncp   Name  Z   mult     Volume            Pop             Lap          electrons
  1    1    1      O    8   --   1.15922897E+02  9.06938303E+00  7.81429436E+00  7.09703735E+00
  2    2    2      O    8   --   9.80017877E+01  9.39182669E+00 -2.83613807E+00  7.18302305E+00
  3    3    3      O    8   --   8.80503034E+01  9.39303875E+00 -2.13723643E+00  7.13119238E+00
  4    4    4      O    8   --   9.82374044E+01  9.32465103E+00 -1.00587159E+00  7.15326303E+00
  5    5    5      O    8   --   9.48742909E+01  9.14282731E+00 -7.27424824E+00  7.19607338E+00
  6    6    6      O    8   --   1.02042377E+02  9.12076466E+00  7.02731327E-01  7.13585396E+00
  7    7    7      O    8   --   9.72740785E+01  9.16231401E+00  3.97134844E-01  7.12402661E+00
  8    8    8      O    8   --   9.47101728E+01  9.12063343E+00  1.17586649E+00  7.14250161E+00
  9    9    9      O    8   --   1.01770892E+02  9.15794037E+00  4.51346462E+00  7.15353459E+00
  10   10   10     O    8   --   9.69617640E+01  9.11468563E+00  3.18138560E+00  7.16052446E+00
  11   11   11     O    8   --   9.34072405E+01  9.08760805E+00  8.24148944E-02  7.10538239E+00
  12   12   12     O    8   --   8.47381765E+01  8.03417191E+00  1.43558108E+00  5.97392649E+00
  13   13   13     O    8   --   9.81193625E+01  9.11745682E+00  4.58013958E-01  7.13667749E+00
  14   14   14     O    8   --   9.88329169E+01  9.04071162E+00 -2.55340818E+00  7.07690798E+00
  15   15   15     O    8   --   1.01883752E+02  9.10418642E+00 -3.26041235E+00  7.15047831E+00
  16   16   16     O    8   --   9.06474684E+01  8.00668638E+00 -5.68330007E-01  6.06023771E+00
  17   17   17     O    8   --   1.05551970E+02  9.12591257E+00  3.03754309E-01  7.15327613E+00
  18   18   18     O    8   --   1.16370015E+02  9.15979558E+00 -2.97444264E+00  7.17290656E+00
  19   19   19     O    8   --   9.99703498E+01  9.20750105E+00  9.67824481E+00  7.16356072E+00
  20   20   20     Se   34  --   1.01118325E+02  3.02443213E+01  2.07865042E+00  3.86751108E+00
  21   21   21     Se   34  --   1.15504352E+02  3.04930226E+01  1.07711564E+00  3.83003940E+00
  22   22   22     Se   34  --   5.21963058E+01  2.93781022E+01 -5.83098775E+00  3.03239890E+00
  23   23   23     Ta   73  --   6.47929987E+01  7.93109630E+01  4.47542236E+00  9.96010593E+00
  24   24   24     Ta   73  --   6.40841496E+01  7.73431228E+01 -4.92838255E+00  9.94659345E+00
  25   25   25     Ta   73  --   6.28584919E+01  7.56657189E+01 -3.86268788E+00  9.93475763E+00
  26   26   26     Ta   73  --   6.37001600E+01  6.44209548E+01 -1.41929038E-01  9.95820990E+00
------------------------------------------------------------------------------------------------
  Sum                            2.40162200E+03  5.58738301E+02 -2.72323830E-12  1.84000000E+02
```

The error bar is the root of the sum of the squares of the two changes in each element's mean. It covers the settings and the choice between these two functionals, and not the choice of how to divide space.

| Element | First run (e) | Lighter settings (e) | HSE06 (e) | ± |
| --- | --- | --- | --- | --- |
| Ta | +3.004 | +3.001 | +3.050 | 0.049 |
| Se | +2.392 | +2.388 | +2.423 | 0.036 |
| O | -1.010 | -1.009 | -1.025 | 0.016 |

Hirshfeld's rule divides space otherwise. It shares the density at each point among the atoms in proportion to their free, neutral densities, and usually gives smaller charges. Here it was applied to the smooth valence density of the first run.

```
* Integrated atomic properties
# Integrable properties 1 to 4
# Id   cp   ncp   Name  Z   mult     Volume            Pop             Lap          electrons
  1    1    1      O    8   --   7.31401463E+01  8.23844275E+00 -2.05929588E+00  6.22159439E+00
  2    2    2      O    8   --   6.06131634E+01  8.43724444E+00 -2.21024252E+00  6.31678369E+00
  3    3    3      O    8   --   5.89226024E+01  8.25178852E+00 -2.16055626E+00  6.21977775E+00
  4    4    4      O    8   --   6.35892406E+01  8.24941210E+00 -2.17973717E+00  6.24949965E+00
  5    5    5      O    8   --   5.92041011E+01  8.37340211E+00 -2.20137909E+00  6.32940302E+00
  6    6    6      O    8   --   6.52046108E+01  8.24513361E+00 -2.17839411E+00  6.24603550E+00
  7    7    7      O    8   --   6.50212843E+01  8.24919098E+00 -2.10133180E+00  6.24006554E+00
  8    8    8      O    8   --   6.32622590E+01  8.26821470E+00 -2.16370342E+00  6.25704610E+00
  9    9    9      O    8   --   6.38129110E+01  8.31844353E+00 -2.13208252E+00  6.30695327E+00
  10   10   10     O    8   --   6.11197820E+01  8.29070277E+00 -2.16129097E+00  6.30058040E+00
  11   11   11     O    8   --   6.29630993E+01  8.25331643E+00 -2.14632974E+00  6.21093816E+00
  12   12   12     O    8   --   7.92430390E+01  7.94955717E+00 -2.82222221E-01  5.93674667E+00
  13   13   13     O    8   --   6.45210791E+01  8.25551772E+00 -2.13630146E+00  6.24575367E+00
  14   14   14     O    8   --   6.59799584E+01  8.25692896E+00 -1.99604634E+00  6.22079650E+00
  15   15   15     O    8   --   6.59385469E+01  8.26710432E+00 -2.15125059E+00  6.25701335E+00
  16   16   16     O    8   --   7.92069039E+01  7.94219830E+00 -4.47231024E-01  5.96831321E+00
  17   17   17     O    8   --   6.53467972E+01  8.33042575E+00 -2.14938249E+00  6.30139784E+00
  18   18   18     O    8   --   6.83933839E+01  8.39652916E+00 -2.18961290E+00  6.30695809E+00
  19   19   19     O    8   --   6.19136069E+01  8.33620747E+00 -2.18934157E+00  6.30228032E+00
  20   20   20     Se   34  --   1.55445166E+02  3.24168086E+01  3.53432983E+00  5.49469138E+00
  21   21   21     Se   34  --   1.70665351E+02  3.71203296E+01  3.47547107E+00  5.43791809E+00
  22   22   22     Se   34  --   1.26515996E+02  3.17572067E+01  4.72263176E+00  5.39474291E+00
  23   23   23     Ta   73  --   1.73459571E+02  6.97017051E+01  6.32653548E+00  1.23097877E+01
  24   24   24     Ta   73  --   1.77172999E+02  7.75667009E+01  6.32703923E+00  1.23050040E+01
  25   25   25     Ta   73  --   1.80331429E+02  7.04282326E+01  6.42203676E+00  1.23047727E+01
  26   26   26     Ta   73  --   1.70634975E+02  6.93590194E+01  6.42768796E+00  1.23151458E+01
------------------------------------------------------------------------------------------------
  Sum                            2.40162200E+03  5.45259764E+02  2.49786858E-10  1.84000000E+02
```

critic2 took 8.0 s, reading the grids included, with 16 threads (AMD EPYC).

| Element | Valence | Mean N | Hirshfeld charge (e) | Bader charge (e) |
| --- | --- | --- | --- | --- |
| Ta | 13 | 12.309 | +0.691 | +3.004 |
| Se | 6 | 5.442 | +0.558 | +2.392 |
| O | 6 | 6.234 | -0.234 | -1.010 |

The nominal charges are oxidation states that were assumed with the composition, and not calculated, so they need not be this structure's. Against them the mean Bader charges are Ta +3.00 for +5 (60%), Se +2.39 for +6 (40%) and O -1.01 for -2 (51%).

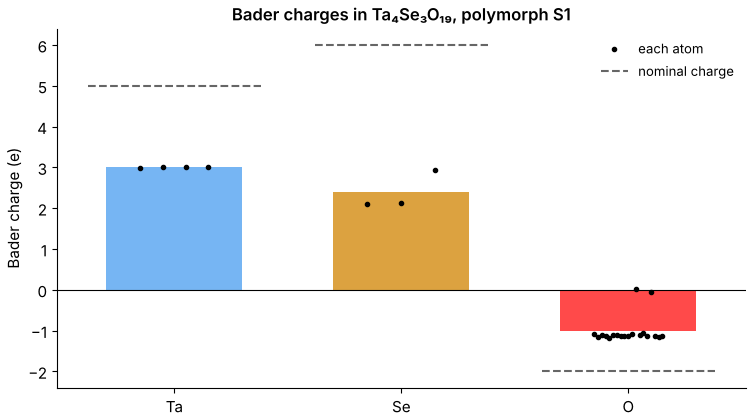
The Bader charge of each atom (dots) and each element's mean (bars), with the assumed nominal charges (dashed).

Neighbours are pairs with no third atom in the sphere that they span, and within 1.2 times either atom's nearest distance, with each distance scaled by the two covalent radii. A contact with under a fifth of the density of the densest one between the same elements is left out, as is one whose line dips twice. Along each pair's straight line the density of all electrons was interpolated, and its least value found. That lies close to the bond critical point of an unbent bond. It is low where closed shells touch, and higher where electrons are shared. Its place divides the distance into two radii.

| Pair | Distance (Å) | In the cell | Least density (e/Å³) | First radius (Å) | Second radius (Å) |
| --- | --- | --- | --- | --- | --- |
| O12–O16 | 1.209 | 1 | 3.728 | 0.60 | 0.60 |
| Se3–O3 | 1.624 | 1 | 1.667 | 0.78 | 0.84 |
| Se3–O14 | 1.641 | 1 | 1.653 | 0.79 | 0.85 |
| Se3–O1 | 1.651 | 1 | 1.615 | 0.79 | 0.86 |
| Se3–O11 | 1.652 | 1 | 1.584 | 0.79 | 0.86 |
| Se2–O7 | 1.678 | 1 | 1.493 | 0.81 | 0.87 |
| Se1–O13 | 1.690 | 1 | 1.456 | 0.81 | 0.88 |
| Se2–O4 | 1.699 | 1 | 1.417 | 0.82 | 0.88 |
| Se1–O15 | 1.702 | 1 | 1.416 | 0.82 | 0.89 |
| Se1–O8 | 1.704 | 1 | 1.417 | 0.82 | 0.89 |
| Se2–O6 | 1.736 | 1 | 1.307 | 0.83 | 0.90 |
| Ta4–O9 | 1.859 | 1 | 1.202 | 0.99 | 0.87 |
| Ta4–O17 | 1.891 | 1 | 1.107 | 1.00 | 0.89 |
| Ta2–O10 | 1.896 | 1 | 1.093 | 1.00 | 0.89 |
| Ta3–O18 | 1.903 | 1 | 1.069 | 1.01 | 0.89 |
| Ta1–O19 | 1.907 | 1 | 1.075 | 1.01 | 0.90 |
| Ta3–O19 | 1.918 | 1 | 1.029 | 1.02 | 0.90 |
| Ta2–O2 | 1.924 | 1 | 1.012 | 1.02 | 0.90 |
| Ta1–O5 | 1.927 | 1 | 1.009 | 1.02 | 0.91 |
| Ta1–O17 | 1.932 | 1 | 1.002 | 1.02 | 0.91 |
| Ta1–O2 | 1.934 | 1 | 0.995 | 1.03 | 0.91 |
| Ta4–O10 | 1.937 | 1 | 0.984 | 1.03 | 0.91 |
| Ta2–O18 | 1.938 | 1 | 0.988 | 1.03 | 0.91 |
| Ta2–O5 | 1.949 | 1 | 0.954 | 1.03 | 0.92 |
| Ta3–O6 | 1.960 | 1 | 0.890 | 1.04 | 0.92 |
| Ta3–O9 | 1.991 | 1 | 0.857 | 1.06 | 0.94 |
| Ta4–O4 | 2.027 | 1 | 0.745 | 1.07 | 0.95 |
| Ta3–O15 | 2.044 | 1 | 0.739 | 1.08 | 0.96 |
| Ta4–O8 | 2.057 | 1 | 0.722 | 1.07 | 0.99 |
| Ta1–O13 | 2.058 | 1 | 0.724 | 1.07 | 0.99 |
| Ta3–O11 | 2.058 | 1 | 0.688 | 1.07 | 0.99 |
| Ta2–O7 | 2.106 | 1 | 0.621 | 1.10 | 1.01 |
| Ta4–O3 | 2.170 | 1 | 0.488 | 1.15 | 1.02 |
| Ta2–O1 | 2.175 | 1 | 0.531 | 1.13 | 1.04 |
| Ta1–O14 | 2.204 | 1 | 0.491 | 1.15 | 1.06 |

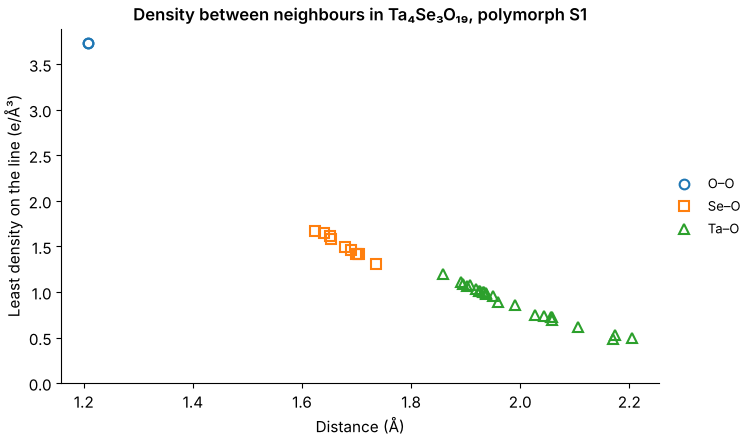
The least electron density on the straight line between each pair of neighbours, against their distance.

This is the density in e/Å³ along the densest contact of each pair of elements, against the share of the way from the first atom to the second.

| Share | O–O, 1.21 Å | Se–O, 1.62 Å | Ta–O, 1.86 Å |
| --- | --- | --- | --- |
| 0.15 | 15.3 | 84.3 | 122 |
| 0.20 | 7.2 | 39 | 36.8 |
| 0.25 | 5.59 | 15.6 | 14.6 |
| 0.30 | 4.92 | 6.38 | 7.53 |
| 0.35 | 4.41 | 3.12 | 4.24 |
| 0.40 | 4.04 | 2.02 | 2.49 |
| 0.45 | 3.81 | 1.7 | 1.61 |
| 0.50 | 3.73 | 1.68 | 1.25 |
| 0.55 | 3.81 | 1.84 | 1.23 |
| 0.60 | 4.03 | 2.13 | 1.45 |
| 0.65 | 4.41 | 2.59 | 1.92 |
| 0.70 | 4.92 | 3.25 | 2.67 |
| 0.75 | 5.58 | 4.12 | 3.79 |
| 0.80 | 7.21 | 5.16 | 5.27 |
| 0.85 | 15.3 | 7.16 | 7.13 |

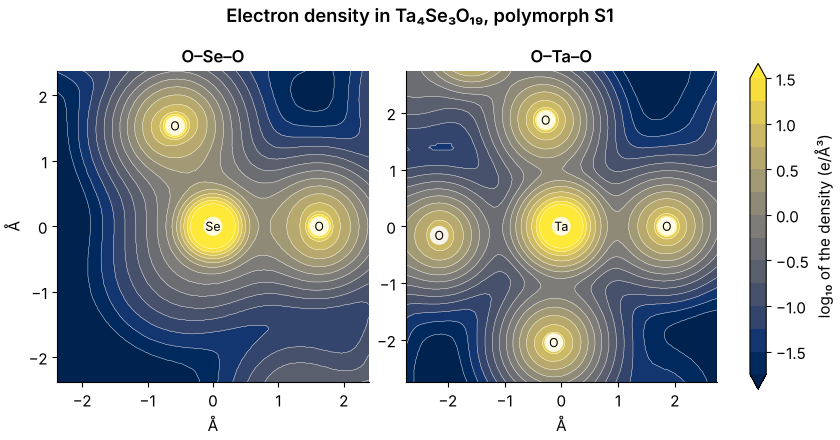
The density of all electrons in planes through O–Se–O and O–Ta–O, with contours a quarter of a decade apart. Atoms within 0.35 Å of a plane are labelled.

The electron localisation function, ELF, is near 1 where electrons pair, 0.5 in a uniform gas, and near 0 between closed shells. It was found from the smooth valence orbitals, as the mean of the two spins', on a grid of 42×48×50 points, so it is only qualitative near a nucleus, and means nothing inside the cores. These are its values along the same lines.

| Share | O–O | Se–O | Ta–O |
| --- | --- | --- | --- |
| 0.25 | 0.48 | 0.65 | 0.84 |
| 0.30 | 0.59 | 0.70 | 0.81 |
| 0.35 | 0.69 | 0.75 | 0.71 |
| 0.40 | 0.76 | 0.77 | 0.52 |
| 0.45 | 0.80 | 0.77 | 0.33 |
| 0.50 | 0.82 | 0.78 | 0.27 |
| 0.55 | 0.80 | 0.78 | 0.39 |
| 0.60 | 0.76 | 0.77 | 0.60 |
| 0.65 | 0.68 | 0.75 | 0.76 |
| 0.70 | 0.58 | 0.70 | 0.82 |
| 0.75 | 0.47 | 0.61 | 0.80 |

| Pair | Mean ELF where the density is least |
| --- | --- |
| O–O | 0.82 |
| Se–O | 0.77 |
| Ta–O | 0.25 |

Its maxima above 0.6 that lie over 0.45 Å from every nucleus mark bonding pairs, lone pairs, or the closed outer shell of an anion or a cation. One this close to a heavy atom can lie inside its core. In a void with almost no density the function is unreliable. Those over 0.5 Å beyond the nearest atom's covalent radius aren't listed. This is the highest beside each site.

| Nearest site | ELF | Fractional position | Distance (Å) | Next nearest | Its distance (Å) |
| --- | --- | --- | --- | --- | --- |
| Se2 | 0.99 | 0.167 0.000 0.620 | 0.88 | O7 | 2.24 |
| Se1 | 0.99 | 0.476 0.417 0.540 | 0.80 | O15 | 2.16 |
| O12 | 0.90 | 0.214 0.479 0.840 | 0.54 | O16 | 1.56 |
| O16 | 0.90 | 0.333 0.667 0.740 | 0.58 | O12 | 1.61 |
| O14 | 0.89 | 0.381 0.375 0.160 | 0.62 | Se3 | 1.95 |
| O1 | 0.89 | 0.214 0.146 0.220 | 0.60 | Se3 | 1.94 |
| O7 | 0.89 | 0.214 0.146 0.880 | 0.64 | Se2 | 1.99 |
| O11 | 0.89 | 0.595 0.958 0.380 | 0.60 | Se3 | 1.83 |
| O15 | 0.89 | 0.643 0.604 0.580 | 0.60 | Se1 | 1.96 |
| O8 | 0.88 | 0.786 0.188 0.760 | 0.62 | Se1 | 1.96 |
| O13 | 0.88 | 0.810 0.208 0.420 | 0.61 | Se1 | 1.88 |
| O4 | 0.88 | 0.500 0.979 0.600 | 0.59 | Se2 | 1.90 |
| O3 | 0.88 | 0.548 0.938 0.980 | 0.58 | Se3 | 1.87 |
| O6 | 0.88 | 0.214 0.354 0.580 | 0.57 | Se2 | 1.96 |
| Ta4 | 0.87 | 0.833 0.771 0.820 | 0.45 | O17 | 1.69 |
| Ta1 | 0.87 | 0.786 0.396 0.140 | 0.54 | O2 | 1.66 |
| Ta2 | 0.87 | 0.167 0.917 0.140 | 0.55 | O1 | 1.69 |
| Ta3 | 0.86 | 0.976 0.583 0.400 | 0.49 | O18 | 1.68 |
| O9 | 0.85 | 0.976 0.750 0.580 | 0.60 | Ta3 | 1.84 |
| O19 | 0.85 | 0.905 0.562 0.200 | 0.56 | Ta3 | 2.08 |
| O2 | 0.85 | 0.857 0.083 0.100 | 0.60 | Ta2 | 1.81 |
| O17 | 0.85 | 0.786 0.562 0.860 | 0.60 | Ta4 | 1.87 |
| O10 | 0.85 | 0.071 0.708 0.940 | 0.59 | Ta4 | 2.06 |
| O5 | 0.85 | 0.500 0.688 0.160 | 0.61 | Ta1 | 1.78 |
| O18 | 0.85 | 0.143 0.792 0.300 | 0.61 | Ta2 | 1.67 |
| Se3 | 0.81 | 0.500 0.167 0.140 | 0.66 | O14 | 0.99 |

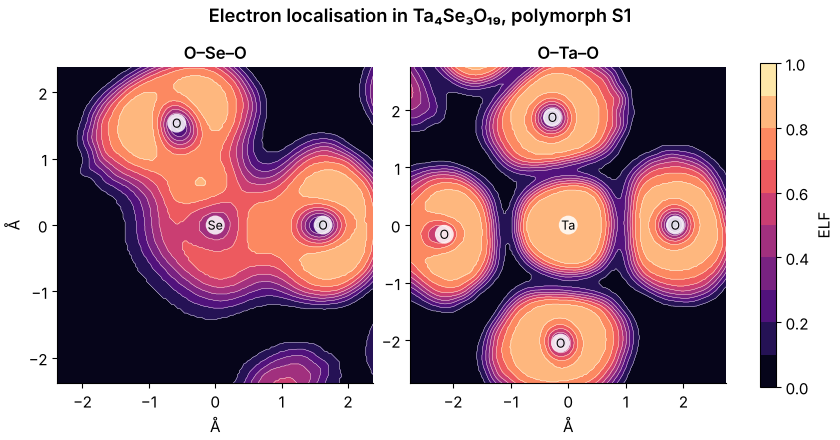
The electron localisation function of the valence electrons in planes through O–Se–O and O–Ta–O. Atoms within 0.35 Å of a plane are labelled, and values inside their cores mean nothing. Any specks or ragged edges where the density is low are numerical noise.

VASP averages an electron's electrostatic energy in the smooth density over a small sphere round each nucleus. Between atoms of one element, a lower energy tends to bind the core electrons more tightly. It isn't a core level, which also feels exchange and correlation, and the true shape of the atom's own shells inside its sphere. So calculated core levels can split by more or less. These are VASP's values in eV, with the atoms in order of atomic number.

```
 average (electrostatic) potential at core
       1-121.2107       2-120.1261       3-121.1651       4-121.0420       5-120.1358
       6-121.3225       7-120.8791       8-120.6873       9-120.4679      10-120.5657
      11-121.3853      12-123.7704      13-120.6464      14-121.1030      15-120.6503
      16-123.7323      17-120.3064      18-120.4990      19-120.4034      20 -61.7002
      21 -62.1962      22 -63.2559      23 -97.7218      24 -97.8790      25 -98.0628
      26 -97.8801
```

| Site | Energy at the core (eV) | Below the element's mean (eV) | Madelung potential of the Bader charges (V) | Of the nominal charges (V) |
| --- | --- | --- | --- | --- |
| Ta1 | -97.722 | -0.16 | -30.45 | -52.61 |
| Ta2 | -97.879 | -0.01 | -30.62 | -53.01 |
| Ta3 | -98.063 | +0.18 | -30.64 | -50.02 |
| Ta4 | -97.880 | -0.01 | -31.04 | -54.22 |
| Se1 | -61.700 | -0.68 | -23.01 | -53.86 |
| Se2 | -62.196 | -0.19 | -23.37 | -54.53 |
| Se3 | -63.256 | +0.87 | -32.19 | -63.88 |
| O1 | -121.211 | +0.15 | +15.45 | +29.95 |
| O2 | -120.126 | -0.93 | +15.21 | +24.40 |
| O3 | -121.165 | +0.11 | +16.42 | +29.07 |
| O4 | -121.042 | -0.02 | +14.51 | +33.15 |
| O5 | -120.136 | -0.92 | +16.09 | +25.51 |
| O6 | -121.323 | +0.26 | +15.03 | +33.99 |
| O7 | -120.879 | -0.18 | +13.66 | +29.03 |
| O8 | -120.687 | -0.37 | +13.96 | +32.09 |
| O9 | -120.468 | -0.59 | +14.81 | +22.78 |
| O10 | -120.566 | -0.49 | +15.45 | +21.40 |
| O11 | -121.385 | +0.33 | +16.29 | +33.32 |
| O12 | -123.770 | +2.71 | -2.61 | -6.08 |
| O13 | -120.646 | -0.41 | +14.41 | +35.59 |
| O14 | -121.103 | +0.05 | +15.03 | +25.19 |
| O15 | -120.650 | -0.41 | +14.32 | +32.81 |
| O16 | -123.732 | +2.67 | -0.59 | -3.24 |
| O17 | -120.306 | -0.75 | +14.78 | +21.17 |
| O18 | -120.499 | -0.56 | +16.00 | +27.28 |
| O19 | -120.403 | -0.65 | +16.01 | +28.45 |

The Madelung potentials are Ewald sums over point charges at the other nuclei. A higher one binds electrons more tightly, but it leaves out the atom's own charge and the shapes of its neighbours, so it need not follow small shifts. Their energy, E = ½ Σ qV, is -16.38 eV per atom with the Bader charges and -58.36 with the nominal ones.
